# Thermoelectric transport: Mn2NiHgO6, polymorph S2

The bands are VASP's, in r²SCAN, with a Hubbard U where the polymorph has one.

The nominal charges in Mn2NiHgO6 are Mn +4, Ni +2, Hg +2 and O -2.

## Thermoelectric transport in Mn2NiHgO6 (S2)

The values are those of state S2, which stands for the polymorph. The bands, and any rates of scattering, are those of the calculation of the carriers.

### From the bands alone

The Seebeck coefficient S is the mean entropy that a carrier takes with it, over its charge. It depends on how the time between collisions changes with energy, and not on its size, so with few carriers, all of one kind, the bands nearly settle it. Rigid bands are filled to each doping. Two simple models show how much it hangs on the scattering: one time for all carriers, and a rate in proportion to the density of states, as sound waves give. σ/τ is the conductivity for each second of that one time. A mean S is tr(σS)/tr σ, in which each direction counts by its conductivity, so off-diagonal terms can put it outside the three entries shown. The second model's rate can turn the sign of S, which is that model's doing and no prediction. Where heat excites about as many carriers as the doping gives, electrons and holes cancel in S, which then hangs on the gap and on the ratio of their times.

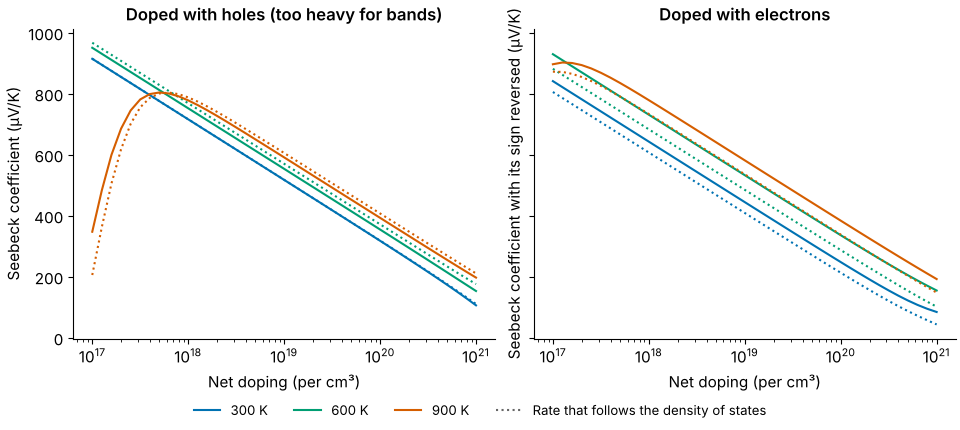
The Seebeck coefficient of Mn2NiHgO6 (S2) from its bands alone, for grains side by side. Solid lines give every carrier the same time between collisions, and dotted ones a rate of scattering in proportion to the density of states. Where the carriers are too heavy for bands, the values are only formal.

With holes, which are too heavy for band transport, so that these are formal values, BoltzTraP2's sums give the following, with S in μV/K:

| T (K) | Net doping per cm³ | Fermi level into the band (eV) | S xx | S yy | S zz | Mean S | Mean S in the second model | σ/τ (S/(m s)) |
| --- | --- | --- | --- | --- | --- | --- | --- | --- |
| 300 | 10¹⁷ | −0.233 | +914 | +914 | +920 | +915 | +915 | 3.04×10¹⁴ |
| 300 | 3×10¹⁷ | −0.204 | +819 | +819 | +825 | +820 | +820 | 9.13×10¹⁴ |
| 300 | 10¹⁸ | −0.173 | +715 | +715 | +721 | +716 | +716 | 3.04×10¹⁵ |
| 300 | 3×10¹⁸ | −0.145 | +620 | +620 | +626 | +622 | +622 | 9.13×10¹⁵ |
| 300 | 10¹⁹ | −0.114 | +517 | +517 | +523 | +518 | +518 | 3.04×10¹⁶ |
| 300 | 3×10¹⁹ | −0.085 | +422 | +422 | +428 | +423 | +423 | 9.10×10¹⁶ |
| 300 | 10²⁰ | −0.053 | +317 | +317 | +325 | +318 | +319 | 3.01×10¹⁷ |
| 300 | 3×10²⁰ | −0.021 | +219 | +219 | +230 | +221 | +222 | 8.79×10¹⁷ |
| 300 | 10²¹ | +0.022 | +102 | +102 | +128 | +106 | +111 | 2.60×10¹⁸ |
| 600 | 10¹⁷ | −0.501 | +945 | +945 | +974 | +951 | +967 | 2.07×10¹⁴ |
| 600 | 3×10¹⁷ | −0.444 | +850 | +850 | +879 | +856 | +873 | 6.22×10¹⁴ |
| 600 | 10¹⁸ | −0.382 | +747 | +747 | +775 | +752 | +769 | 2.07×10¹⁵ |
| 600 | 3×10¹⁸ | −0.325 | +652 | +652 | +681 | +658 | +674 | 6.22×10¹⁵ |
| 600 | 10¹⁹ | −0.263 | +548 | +548 | +577 | +554 | +570 | 2.07×10¹⁶ |
| 600 | 3×10¹⁹ | −0.206 | +453 | +453 | +482 | +459 | +476 | 6.19×10¹⁶ |
| 600 | 10²⁰ | −0.143 | +349 | +349 | +379 | +355 | +372 | 2.04×10¹⁷ |
| 600 | 3×10²⁰ | −0.082 | +253 | +253 | +284 | +259 | +278 | 5.94×10¹⁷ |
| 600 | 10²¹ | −0.008 | +146 | +146 | +181 | +153 | +176 | 1.76×10¹⁸ |
| 900 | 10¹⁷ | −0.771 | +381 | +381 | +246 | +348 | +206 | 2.66×10¹⁴ |
| 900 | 3×10¹⁷ | −0.695 | +776 | +776 | +769 | +774 | +745 | 5.32×10¹⁴ |
| 900 | 10¹⁸ | −0.602 | +771 | +771 | +804 | +778 | +788 | 1.66×10¹⁵ |
| 900 | 3×10¹⁸ | −0.517 | +686 | +686 | +723 | +694 | +708 | 4.94×10¹⁵ |
| 900 | 10¹⁹ | −0.424 | +583 | +583 | +621 | +591 | +606 | 1.65×10¹⁶ |
| 900 | 3×10¹⁹ | −0.338 | +488 | +488 | +526 | +497 | +511 | 4.92×10¹⁶ |
| 900 | 10²⁰ | −0.244 | +385 | +385 | +423 | +393 | +408 | 1.63×10¹⁷ |
| 900 | 3×10²⁰ | −0.155 | +290 | +290 | +329 | +299 | +313 | 4.78×10¹⁷ |
| 900 | 10²¹ | −0.049 | +188 | +188 | +228 | +197 | +211 | 1.48×10¹⁸ |

With four different tenths of the k-points left out of the fit, the mean S at 300 K and 10¹⁹ holes per cm³ is +517.6, +517.4, +517.9 and +518.0.

With electrons, BoltzTraP2's sums give the following, with S in μV/K:

| T (K) | Net doping per cm³ | Fermi level into the band (eV) | S xx | S yy | S zz | Mean S | Mean S in the second model | σ/τ (S/(m s)) |
| --- | --- | --- | --- | --- | --- | --- | --- | --- |
| 300 | 10¹⁷ | −0.200 | −851 | −851 | −825 | −841 | −806 | 1.08×10¹⁵ |
| 300 | 3×10¹⁷ | −0.172 | −757 | −757 | −731 | −747 | −711 | 3.25×10¹⁵ |
| 300 | 10¹⁸ | −0.141 | −653 | −653 | −627 | −643 | −607 | 1.08×10¹⁶ |
| 300 | 3×10¹⁸ | −0.112 | −558 | −558 | −532 | −548 | −513 | 3.25×10¹⁶ |
| 300 | 10¹⁹ | −0.081 | −455 | −455 | −429 | −445 | −409 | 1.08×10¹⁷ |
| 300 | 3×10¹⁹ | −0.052 | −360 | −360 | −334 | −350 | −315 | 3.22×10¹⁷ |
| 300 | 10²⁰ | −0.017 | −258 | −258 | −232 | −248 | −213 | 1.04×10¹⁸ |
| 300 | 3×10²⁰ | +0.020 | −169 | −169 | −142 | −159 | −125 | 2.90×10¹⁸ |
| 300 | 10²¹ | +0.079 | −92 | −92 | −69 | −85 | −44 | 7.64×10¹⁸ |
| 600 | 10¹⁷ | −0.455 | −941 | −941 | −906 | −930 | −882 | 7.64×10¹⁴ |
| 600 | 3×10¹⁷ | −0.398 | −846 | −846 | −812 | −835 | −787 | 2.29×10¹⁵ |
| 600 | 10¹⁸ | −0.336 | −743 | −743 | −708 | −731 | −683 | 7.64×10¹⁵ |
| 600 | 3×10¹⁸ | −0.279 | −648 | −648 | −613 | −637 | −589 | 2.29×10¹⁶ |
| 600 | 10¹⁹ | −0.216 | −544 | −544 | −510 | −533 | −485 | 7.62×10¹⁶ |
| 600 | 3×10¹⁹ | −0.159 | −450 | −450 | −415 | −439 | −391 | 2.28×10¹⁷ |
| 600 | 10²⁰ | −0.095 | −348 | −348 | −313 | −336 | −288 | 7.47×10¹⁷ |
| 600 | 3×10²⁰ | −0.033 | −257 | −257 | −221 | −246 | −196 | 2.15×10¹⁸ |
| 600 | 10²¹ | +0.047 | −165 | −165 | −130 | −155 | −102 | 6.28×10¹⁸ |
| 900 | 10¹⁷ | −0.724 | −899 | −899 | −892 | −897 | −872 | 6.79×10¹⁴ |
| 900 | 3×10¹⁷ | −0.647 | −880 | −880 | −854 | −872 | −830 | 1.77×10¹⁵ |
| 900 | 10¹⁸ | −0.555 | −788 | −788 | −758 | −779 | −734 | 5.79×10¹⁵ |
| 900 | 3×10¹⁸ | −0.470 | −694 | −694 | −664 | −685 | −640 | 1.73×10¹⁶ |
| 900 | 10¹⁹ | −0.377 | −590 | −590 | −561 | −582 | −536 | 5.77×10¹⁶ |
| 900 | 3×10¹⁹ | −0.291 | −496 | −496 | −466 | −487 | −441 | 1.73×10¹⁷ |
| 900 | 10²⁰ | −0.196 | −393 | −393 | −363 | −384 | −338 | 5.70×10¹⁷ |
| 900 | 3×10²⁰ | −0.107 | −299 | −299 | −270 | −291 | −245 | 1.66×10¹⁸ |
| 900 | 10²¹ | −0.001 | −200 | −200 | −173 | −193 | −148 | 5.07×10¹⁸ |

With four different tenths of the k-points left out of the fit, the mean S at 300 K and 10¹⁹ electrons per cm³ is −444.5, −444.8, −444.6 and −444.4.

### Limits

The error bar on a Seebeck coefficient from the bands alone is its largest change when a tenth of the k-points is left out of the fit. That covers the sampling alone, and not the functional or the model. Two of the holes' bands meet within 0.1 eV of the edge. The series rounds such a crossing, which can move the mass by more than its error bar. Two of the electrons' bands meet within 0.1 eV of the edge. The series rounds such a crossing, which can move the mass by more than its error bar. U − J is 1.8 eV on Mn d, as fixed by matching HSE06's moment in this compound; 3.2 eV on Ni d, as fixed by matching HSE06's moment in this compound. The moments were started parallel, as in the lowest of the calculated orders, and the cell ended with 32.0 μB. That state is kept at every temperature. That parts the two spins' edges by 650 meV for holes and 120 meV for electrons. Once heat disorders the moments both spins would count alike, which can double a band's effective density of states and add up to (k/e) ln 2 to the size of its Seebeck coefficient. Any open shell's filling is the one in which the run settled, and wasn't compared with others. No power factor is given. Moments that heat has disordered would scatter the carriers and change their bands, which this calculation leaves out. The holes are so heavy that they may hop, and the Seebeck coefficient of a band then doesn't apply. The bands are taken as rigid, and as they are at 0 K. Whether the crystal can be doped so far, or survives these temperatures, isn't decided here.
